# Bound pairs of defects: In4TeCl16, polymorph S8

The nominal charges in In4TeCl16 are In +3, Te +4 and Cl -1.

Defects of opposite charge attract, and two antisites that undo each other can sit side by side. So the cheapest neutral exchanges or pairs of vacancies were put in one cell and relaxed, the first on its chosen site and the second on the nearest site of its kind. A vacancy near its own interstitial wasn't tried. Such a pair may heal, but where it doesn't it can be much cheaper than the two apart. Such a cell is neutral, but its dipole still meets its images. That is taken away as for two point charges, of the size that the two have when apart, in the static permittivity, and half of it joins the error bar, taken at their nominal charges if those are larger.

The supercell of 84 atoms, the settings of VASP's r²SCAN+rVV10, the formation energy and the crystal's chemical potentials are those of the native point defects. There the perfect cell's energy was −930.5957 eV, and HSE06's band edges gave E_v = −0.332 eV and a gap of 3.99 eV.

## The In-on-Te antisite with the Te-on-In antisite

The two sites are 5.90 Å apart in the perfect crystal. VASP printed this energy after each step of the relaxation, in eV, and then these last iterations.

```
   1 F= -.92809524E+03 E0= -.92809524E+03  d E =-.972325E-21
   1 F= -.92878442E+03 E0= -.92878442E+03  d E =-.928784E+03
   2 F= -.92883206E+03 E0= -.92883206E+03  d E =-.928832E+03
   3 F= -.92884781E+03 E0= -.92884781E+03  d E =-.928848E+03
   4 F= -.92885142E+03 E0= -.92885142E+03  d E =-.928851E+03
   5 F= -.92885365E+03 E0= -.92885365E+03  d E =-.928854E+03
   6 F= -.92885546E+03 E0= -.92885546E+03  d E =-.928855E+03
   7 F= -.92885676E+03 E0= -.92885676E+03  d E =-.928857E+03
   8 F= -.92885844E+03 E0= -.92885844E+03  d E =-.928858E+03
   1 F= -.92885962E+03 E0= -.92885962E+03  d E =-.463030E-28

       N       E                     dE             d eps       ncg     rms          rms(c)
...
DAV:   8    -0.928857635967E+03   -0.53349E-03   -0.74522E-04   520   0.535E-02    0.642E-02
DAV:   9    -0.928858540329E+03   -0.90436E-03   -0.10318E-03   584   0.711E-02    0.490E-02
DAV:  10    -0.928858896182E+03   -0.35585E-03   -0.30403E-04   472   0.352E-02    0.507E-02
DAV:  11    -0.928859143592E+03   -0.24741E-03   -0.13556E-04   400   0.281E-02    0.264E-02
DAV:  12    -0.928859487691E+03   -0.34410E-03   -0.32807E-04   456   0.293E-02    0.270E-02
DAV:  13    -0.928859621550E+03   -0.13386E-03   -0.92856E-05   400   0.261E-02
   1 F= -.92885962E+03 E0= -.92885962E+03  d E =-.463030E-28

  free  energy   TOTEN  =      -928.85962155 eV
  energy  without entropy=     -928.85962155  energy(sigma->0) =     -928.85962155
```

With the other k-point the same atoms gave this.

```
   1 F= -.92886105E+03 E0= -.92886105E+03  d E =-.931104E-16
```

Among the native defects, the two relaxed states gave these values.

| State | E_defect − E_perfect (eV) | Far atoms' constant (V) | E_corr (eV) | E_f against the pure elements, at E_F = 0 (eV) |
|---|---|---|---|---|
| In-on-Te antisite at −1 | 2.460 | 0.042 | 0.242 | 0.00 |
| Te-on-In antisite at +1 | −0.944 | −0.025 | 0.226 | 1.98 |

The pair's cell lies −928.8596 − (−930.5957) = 1.736 eV from the perfect one, and its largest force ended at 0.030 eV/Å. The relaxation and the second sampling of k took 22 min of wall time on 16 CPU cores. Far apart the two are cheapest at charges −1 and +1, where they cost (2.460) + (0.242) + (−0.944) + (0.226) = 1.984 eV, counting each one's difference and its correction. Two such point charges attract by 0.232 eV among their images and by 0.337 eV alone, so −0.104 eV is added to the pair's cell. Their binding energy is 1.984 − (1.632) = 0.35 ± 0.11 eV, where a positive value means that they attract. The error bar covers the k-points, the corrections and the three relaxations, and leaves out strain between images and the functional. An exchange adds and removes nothing, so the pair costs 1.63 eV under any conditions.

At the undoped crystal's Fermi level at 600 K a lone defect can take another charge. In their lowest charges there, the two cost 1.80 eV when Cl-rich and 1.98 eV when Cl-poor, so against those the neutral pair is bound by 0.17 and 0.35 eV. A charged pair wasn't tried, and could bind more.

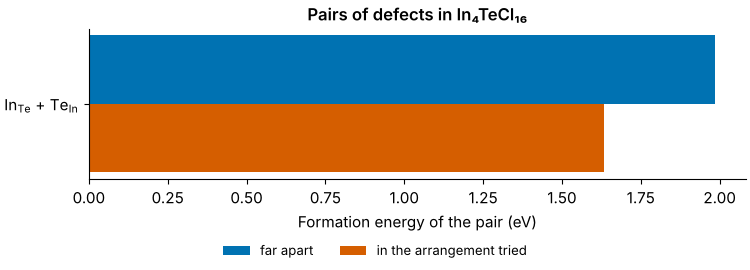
Each neutral pair's formation energy with its two defects far apart, and with the second on the nearest site of its kind to the first one's chosen site, which needn't be the closest pair in the crystal. The difference is their binding energy. A subscript is the site.

One arrangement of each pair was tried: the first defect on its chosen site, and the second on the nearest to that, which needn't be its own best. Another may bind more strongly.
